# Thermal conductivity of the lattice: LiGaPdI4, polymorph S1

The DFT runs are in VASP (r²SCAN+rVV10).

The nominal charges in LiGaPdI4 are Li +1, Ga +1, Pd +2 and I -1.

The phonons here are calculated in the learned interatomic potential that was used for the structure search.

Phonons carry heat in two ways. Each mode travels as a particle until it is scattered, which gives κ = Σ c·v·v·τ/V from its heat capacity c, group velocity v and lifetime τ. Where branches lie closer together than their widths, heat also passes between them like a wave. That second part, the coherence, comes from the terms of the Green–Kubo formula that join two different branches at one wave vector, each weighted by a Lorentzian of their difference in frequency with the sum of their widths. It is negligible in simple crystals, but its share grows with temperature, and it can dominate in large or soft cells. Both need the modes' widths, and so the cubic part of the energy.

Polymorph S1's values are those of ordering S1 (P4_322, 28 atoms) alone. It stands for 100% of the weight at 300 K, which is its own and that of any other orderings that weren't calculated and are assigned to it. It is periodic, so disorder among the sites isn't included.

## Polymorph S1

The structure (28 atoms in the primitive cell) is at rest in the potential, and its harmonic constants come from a supercell of 1456 atoms.

### How anharmonic it is

Six supercells were drawn at each temperature from the harmonic phonons' own distribution of displacements, with zero-point motion and without modes under 0.3 THz. The measure is the rms of the force that the harmonic constants miss, over the rms of the whole force. The test's supercell is smaller than the phonons', and has harmonic constants of its own. Perturbation theory is taken here to be rough where that passes 0.4.

| T (K) | All atoms | Li | Ga | Pd | I |
| --- | --- | --- | --- | --- | --- |
| 100 | 0.210 | 0.326 | 0.173 | 0.212 | 0.211 |
| 300 | 0.345 | 0.535 | 0.326 | 0.332 | 0.328 |
| 600 | 0.496 | 0.657 | 0.490 | 0.477 | 0.478 |

### Third-order force constants

Each atom of the primitive cell was moved by ±0.03 Å along each axis, together with each atom within 6.93 Å of it, in a supercell of 112 atoms. That took 48,816 supercells. From the force F on a third atom, Φ = −[F(+,+) − F(+,−) − F(−,+) + F(−,−)]/(4h²), where h is the step. The constants were kept for the 33,268 ordered sets of three atoms, the first in the primitive cell, that all lie within that range of one another. They should not depend on the order of the three, and averaging over the orders changed them by 1.24%. They should also sum to zero over any one atom, since moving the whole crystal costs nothing. The cut-off breaks that rule slightly, and restoring it changed them by 0.99%.

### Widths

A mode decays into two others, or merges with one, at a rate given by the golden rule, and its width is that rate over 2π. The sum runs over a mesh of 245 wave vectors, of which 30 are distinct, with tetrahedra for the conservation of energy. Natural isotopes add a width that doesn't depend on temperature. Widths here are full widths in THz, and a lifetime is τ = 1/(2π × width). These are the optical modes at Γ. The rule fails for a mode that is wider than its frequency, and overstates the isotopes' width in a flat branch. Modes within 0.005 THz, as those are that symmetry makes equal, share their mean width. No separate long-range electric term is added to the phonons, so the splitting of longitudinal from transverse optical modes is missing at Γ and rough near it.

| Mode | THz | Width at 100 K | 300 K | 600 K | From isotopes | Lifetime at 300 K (ps) |
| --- | --- | --- | --- | --- | --- | --- |
| 4 | 0.89 | 0.0104 | 0.0354 | 0.0719 | 0.0000 | 4.49 |
| 5 | 1.01 | 0.0218 | 0.0768 | 0.1565 | 0.0001 | 2.07 |
| 6 | 1.16 | 0.0216 | 0.0723 | 0.1464 | 0.0000 | 2.20 |
| 7 | 1.16 | 0.0216 | 0.0723 | 0.1464 | 0.0000 | 2.20 |
| 8 | 1.19 | 0.0153 | 0.0623 | 0.1292 | 0.0000 | 2.55 |
| 9 | 1.23 | 0.0078 | 0.0273 | 0.0555 | 0.0000 | 5.83 |
| 10 | 1.24 | 0.0112 | 0.0446 | 0.0921 | 0.0000 | 3.57 |
| 11 | 1.40 | 0.0160 | 0.0683 | 0.1422 | 0.0000 | 2.33 |
| 12 | 1.40 | 0.0160 | 0.0683 | 0.1422 | 0.0000 | 2.33 |
| 13 | 1.53 | 0.0404 | 0.1454 | 0.2967 | 0.0001 | 1.09 |
| 14 | 1.54 | 0.0168 | 0.0642 | 0.1322 | 0.0000 | 2.48 |
| 15 | 1.62 | 0.0090 | 0.0304 | 0.0616 | 0.0000 | 5.23 |
| 16 | 1.62 | 0.0090 | 0.0304 | 0.0616 | 0.0000 | 5.23 |
| 17 | 1.70 | 0.0110 | 0.0384 | 0.0781 | 0.0000 | 4.15 |
| 18 | 1.70 | 0.0110 | 0.0384 | 0.0781 | 0.0000 | 4.15 |
| 19 | 1.70 | 0.0110 | 0.0384 | 0.0781 | 0.0000 | 4.15 |
| 20 | 1.76 | 0.0104 | 0.0422 | 0.0874 | 0.0000 | 3.77 |
| 21 | 1.76 | 0.0104 | 0.0422 | 0.0874 | 0.0000 | 3.77 |
| 22 | 1.77 | 0.0153 | 0.0655 | 0.1364 | 0.0000 | 2.43 |
| 23 | 1.83 | 0.0139 | 0.0526 | 0.1081 | 0.0000 | 3.02 |
| 24 | 1.83 | 0.0139 | 0.0526 | 0.1081 | 0.0000 | 3.02 |
| 25 | 1.89 | 0.0065 | 0.0215 | 0.0436 | 0.0001 | 7.35 |
| 26 | 2.01 | 0.0078 | 0.0267 | 0.0541 | 0.0001 | 5.94 |
| 27 | 2.01 | 0.0078 | 0.0267 | 0.0541 | 0.0001 | 5.94 |
| 28 | 2.05 | 0.0085 | 0.0321 | 0.0659 | 0.0002 | 4.94 |
| 29 | 2.08 | 0.0145 | 0.0518 | 0.1058 | 0.0001 | 3.07 |
| 30 | 2.11 | 0.0169 | 0.0638 | 0.1311 | 0.0001 | 2.49 |
| 31 | 2.11 | 0.0169 | 0.0638 | 0.1311 | 0.0001 | 2.49 |
| 32 | 2.24 | 0.0332 | 0.1076 | 0.2171 | 0.0001 | 1.48 |
| 33 | 2.25 | 0.0279 | 0.0945 | 0.1915 | 0.0007 | 1.67 |
| 34 | 2.36 | 0.0296 | 0.0933 | 0.1877 | 0.0000 | 1.71 |
| 35 | 2.38 | 0.0257 | 0.0810 | 0.1629 | 0.0000 | 1.96 |
| 36 | 2.38 | 0.0257 | 0.0810 | 0.1629 | 0.0000 | 1.96 |
| 37 | 2.47 | 0.0168 | 0.0525 | 0.1056 | 0.0000 | 3.03 |
| 38 | 2.47 | 0.0168 | 0.0525 | 0.1056 | 0.0000 | 3.03 |
| 39 | 2.53 | 0.0213 | 0.0668 | 0.1344 | 0.0000 | 2.38 |
| 40 | 2.53 | 0.0213 | 0.0668 | 0.1344 | 0.0000 | 2.38 |
| 41 | 2.57 | 0.0122 | 0.0400 | 0.0809 | 0.0001 | 3.97 |
| 42 | 2.65 | 0.0420 | 0.1299 | 0.2608 | 0.0001 | 1.22 |
| 43 | 2.65 | 0.0420 | 0.1299 | 0.2608 | 0.0001 | 1.22 |
| 44 | 2.65 | 0.0420 | 0.1299 | 0.2608 | 0.0001 | 1.22 |
| 45 | 2.76 | 0.0474 | 0.1522 | 0.3068 | 0.0001 | 1.05 |
| 46 | 2.93 | 0.0277 | 0.0869 | 0.1749 | 0.0000 | 1.83 |
| 47 | 3.17 | 0.0682 | 0.2115 | 0.4248 | 0.0007 | 0.750 |
| 48 | 3.17 | 0.0682 | 0.2115 | 0.4248 | 0.0007 | 0.750 |
| 49 | 3.57 | 0.0604 | 0.1850 | 0.3709 | 0.0003 | 0.859 |
| 50 | 3.57 | 0.0604 | 0.1850 | 0.3709 | 0.0003 | 0.859 |
| 51 | 3.61 | 0.0642 | 0.1978 | 0.3971 | 0.0016 | 0.798 |
| 52 | 4.06 | 0.1186 | 0.3400 | 0.6771 | 0.0000 | 0.468 |
| 53 | 4.26 | 0.0581 | 0.1708 | 0.3411 | 0.0100 | 0.880 |
| 54 | 4.26 | 0.0581 | 0.1708 | 0.3411 | 0.0100 | 0.880 |
| 55 | 4.26 | 0.0581 | 0.1708 | 0.3411 | 0.0100 | 0.880 |
| 56 | 4.28 | 0.0300 | 0.0881 | 0.1758 | 0.0009 | 1.79 |
| 57 | 4.38 | 0.1059 | 0.3427 | 0.6918 | 0.0000 | 0.464 |
| 58 | 4.85 | 0.1225 | 0.4062 | 0.8217 | 0.0000 | 0.392 |
| 59 | 4.98 | 0.1855 | 0.6162 | 1.2460 | 0.0056 | 0.256 |
| 60 | 5.05 | 0.1147 | 0.3723 | 0.7517 | 0.0014 | 0.426 |
| 61 | 5.05 | 0.1147 | 0.3723 | 0.7517 | 0.0014 | 0.426 |
| 62 | 5.12 | 0.1455 | 0.4832 | 0.9773 | 0.0253 | 0.313 |
| 63 | 5.31 | 0.0708 | 0.2133 | 0.4272 | 0.0030 | 0.736 |
| 64 | 5.33 | 0.0845 | 0.2563 | 0.5136 | 0.0278 | 0.560 |
| 65 | 5.33 | 0.0845 | 0.2563 | 0.5136 | 0.0278 | 0.560 |
| 66 | 5.33 | 0.0845 | 0.2563 | 0.5136 | 0.0278 | 0.560 |
| 67 | 5.42 | 0.3235 | 1.1131 | 2.2590 | 0.0065 | 0.142 |
| 68 | 5.42 | 0.3235 | 1.1131 | 2.2590 | 0.0065 | 0.142 |
| 69 | 5.50 | 0.4351 | 1.5024 | 3.0508 | 0.0101 | 0.105 |
| 70 | 5.64 | 0.3999 | 1.2818 | 2.5832 | 0.0373 | 0.121 |
| 71 | 5.65 | 0.4333 | 1.3567 | 2.7274 | 0.0383 | 0.114 |
| 72 | 5.87 | 0.3921 | 1.2429 | 2.5024 | 0.0059 | 0.127 |
| 73 | 6.60 | 0.2732 | 0.7767 | 1.5453 | 0.1210 | 0.177 |
| 74 | 6.60 | 0.2732 | 0.7767 | 1.5453 | 0.1210 | 0.177 |
| 75 | 6.64 | 0.3218 | 0.9066 | 1.8019 | 0.3081 | 0.131 |
| 76 | 6.65 | 0.3036 | 0.8466 | 1.6806 | 0.0447 | 0.179 |
| 77 | 6.82 | 0.3485 | 0.9978 | 1.9868 | 0.0663 | 0.150 |
| 78 | 6.82 | 0.3485 | 0.9978 | 1.9868 | 0.0663 | 0.150 |
| 79 | 7.13 | 0.4070 | 1.0997 | 2.1751 | 0.0647 | 0.137 |
| 80 | 7.34 | 0.6732 | 1.7792 | 3.5096 | 0.0546 | 0.0868 |
| 81 | 7.51 | 0.4959 | 1.3094 | 2.5822 | 0.0417 | 0.118 |
| 82 | 7.74 | 0.5219 | 1.3833 | 2.7288 | 0.0468 | 0.111 |
| 83 | 7.90 | 0.5211 | 1.3752 | 2.7112 | 0.0395 | 0.113 |
| 84 | 7.90 | 0.5211 | 1.3752 | 2.7112 | 0.0395 | 0.113 |

Over the whole mesh at 300 K, with the branches numbered by frequency and the means weighted by heat capacity:

| Branch | Mean THz | Heat capacity (kJ/(m³ K)) | Mean speed (km/s) | Mean width (THz) | Particle conductivity (mW/(m K)) |
| --- | --- | --- | --- | --- | --- |
| 1 | 0.61 | 16.6 | 0.987 | 0.0250 | 65.6 |
| 2 | 0.68 | 16.6 | 0.924 | 0.0240 | 68.5 |
| 3 | 0.84 | 16.5 | 0.851 | 0.0368 | 63.9 |
| 4 | 0.94 | 16.6 | 0.534 | 0.0461 | 10.6 |
| 5 | 1.03 | 16.6 | 0.392 | 0.0502 | 4.8 |
| 6 | 1.10 | 16.6 | 0.370 | 0.0544 | 3.7 |
| 7 | 1.19 | 16.6 | 0.327 | 0.0681 | 1.7 |
| 8 | 1.22 | 16.6 | 0.308 | 0.0605 | 1.8 |
| 9 | 1.27 | 16.6 | 0.237 | 0.0575 | 1.0 |
| 10 | 1.32 | 16.6 | 0.248 | 0.0561 | 1.5 |
| 11 | 1.38 | 16.6 | 0.180 | 0.0619 | 0.6 |
| 12 | 1.42 | 16.6 | 0.201 | 0.0606 | 0.7 |
| 13 | 1.47 | 16.6 | 0.223 | 0.0646 | 0.9 |
| 14 | 1.52 | 16.6 | 0.249 | 0.0544 | 1.3 |
| 15 | 1.58 | 16.6 | 0.223 | 0.0327 | 1.5 |
| 16 | 1.61 | 16.5 | 0.184 | 0.0397 | 0.9 |
| 17 | 1.65 | 16.5 | 0.189 | 0.0465 | 0.8 |
| 18 | 1.67 | 16.5 | 0.154 | 0.0542 | 0.6 |
| 19 | 1.72 | 16.5 | 0.131 | 0.0580 | 0.4 |
| 20 | 1.75 | 16.5 | 0.151 | 0.0536 | 0.5 |
| 21 | 1.80 | 16.5 | 0.227 | 0.0634 | 0.9 |
| 22 | 1.84 | 16.5 | 0.217 | 0.0537 | 1.0 |
| 23 | 1.87 | 16.5 | 0.293 | 0.0486 | 1.8 |
| 24 | 1.92 | 16.5 | 0.215 | 0.0536 | 0.9 |
| 25 | 1.96 | 16.5 | 0.266 | 0.0552 | 1.2 |
| 26 | 2.01 | 16.5 | 0.210 | 0.0473 | 0.9 |
| 27 | 2.06 | 16.5 | 0.222 | 0.0572 | 0.9 |
| 28 | 2.09 | 16.5 | 0.204 | 0.0574 | 0.7 |
| 29 | 2.11 | 16.5 | 0.211 | 0.0578 | 0.9 |
| 30 | 2.14 | 16.5 | 0.229 | 0.0561 | 1.0 |
| 31 | 2.23 | 16.5 | 0.310 | 0.0753 | 1.3 |
| 32 | 2.25 | 16.5 | 0.189 | 0.0773 | 0.5 |
| 33 | 2.27 | 16.5 | 0.262 | 0.0717 | 1.3 |
| 34 | 2.32 | 16.5 | 0.191 | 0.0769 | 0.5 |
| 35 | 2.35 | 16.4 | 0.204 | 0.0734 | 0.7 |
| 36 | 2.39 | 16.4 | 0.198 | 0.0902 | 0.5 |
| 37 | 2.44 | 16.4 | 0.218 | 0.0894 | 0.6 |
| 38 | 2.46 | 16.4 | 0.238 | 0.0945 | 0.8 |
| 39 | 2.49 | 16.4 | 0.232 | 0.1147 | 0.5 |
| 40 | 2.53 | 16.4 | 0.243 | 0.1167 | 0.5 |
| 41 | 2.58 | 16.4 | 0.187 | 0.0802 | 0.5 |
| 42 | 2.62 | 16.4 | 0.173 | 0.0801 | 0.5 |
| 43 | 2.69 | 16.4 | 0.254 | 0.0881 | 0.8 |
| 44 | 2.76 | 16.4 | 0.183 | 0.1150 | 0.3 |
| 45 | 2.85 | 16.4 | 0.295 | 0.1382 | 0.8 |
| 46 | 2.91 | 16.3 | 0.332 | 0.1401 | 0.8 |
| 47 | 3.05 | 16.3 | 0.450 | 0.1984 | 1.0 |
| 48 | 3.13 | 16.3 | 0.308 | 0.1868 | 0.6 |
| 49 | 3.56 | 16.2 | 0.151 | 0.1533 | 0.1 |
| 50 | 3.60 | 16.2 | 0.135 | 0.1704 | 0.1 |
| 51 | 3.68 | 16.2 | 0.381 | 0.2196 | 0.7 |
| 52 | 3.90 | 16.1 | 0.494 | 0.2633 | 0.9 |
| 53 | 4.21 | 16.0 | 0.090 | 0.1127 | 0.1 |
| 54 | 4.23 | 16.0 | 0.075 | 0.1431 | 0.0 |
| 55 | 4.26 | 16.0 | 0.063 | 0.1838 | 0.0 |
| 56 | 4.28 | 16.0 | 0.079 | 0.1806 | 0.0 |
| 57 | 4.58 | 15.9 | 0.984 | 0.3172 | 3.3 |
| 58 | 4.88 | 15.8 | 0.103 | 0.3867 | 0.0 |
| 59 | 4.93 | 15.8 | 0.239 | 0.4567 | 0.2 |
| 60 | 4.97 | 15.8 | 0.368 | 0.3865 | 0.4 |
| 61 | 5.14 | 15.7 | 0.216 | 0.5579 | 0.1 |
| 62 | 5.16 | 15.7 | 0.151 | 0.5639 | 0.0 |
| 63 | 5.26 | 15.7 | 0.299 | 0.6747 | 0.2 |
| 64 | 5.29 | 15.7 | 0.135 | 0.5543 | 0.0 |
| 65 | 5.33 | 15.7 | 0.088 | 0.3106 | 0.0 |
| 66 | 5.35 | 15.7 | 0.089 | 0.3416 | 0.0 |
| 67 | 5.38 | 15.7 | 0.133 | 0.5053 | 0.1 |
| 68 | 5.47 | 15.6 | 0.488 | 0.7767 | 0.3 |
| 69 | 5.63 | 15.6 | 0.384 | 1.1142 | 0.2 |
| 70 | 5.77 | 15.5 | 0.618 | 1.1680 | 0.3 |
| 71 | 6.06 | 15.4 | 0.642 | 1.0325 | 0.4 |
| 72 | 6.16 | 15.4 | 0.506 | 1.1321 | 0.3 |
| 73 | 6.56 | 15.2 | 0.308 | 1.0732 | 0.1 |
| 74 | 6.59 | 15.2 | 0.208 | 1.0746 | 0.1 |
| 75 | 6.65 | 15.2 | 0.226 | 1.0483 | 0.1 |
| 76 | 6.75 | 15.1 | 0.425 | 1.0242 | 0.2 |
| 77 | 6.88 | 15.1 | 0.423 | 0.9530 | 0.2 |
| 78 | 6.98 | 15.0 | 0.497 | 1.2247 | 0.2 |
| 79 | 7.12 | 15.0 | 0.330 | 1.4159 | 0.1 |
| 80 | 7.21 | 14.9 | 0.484 | 1.4702 | 0.2 |
| 81 | 7.41 | 14.8 | 0.565 | 1.4874 | 0.2 |
| 82 | 7.52 | 14.8 | 0.806 | 1.4137 | 0.4 |
| 83 | 7.73 | 14.7 | 0.896 | 1.4589 | 0.5 |
| 84 | 7.87 | 14.6 | 1.006 | 1.5238 | 0.6 |

The heat capacity comes to 1.35 MJ/(m³ K), and the last column to 0.265 W/(m K). The mean mode moves at 0.32 km/s and has a width of 0.35 THz, against a mean spacing between branches of 8.10/84 = 0.096 THz. Weighted by the particle conductivity, the median speed is 1.28 km/s, the median lifetime 10 ps and the median mean free path 14 nm.

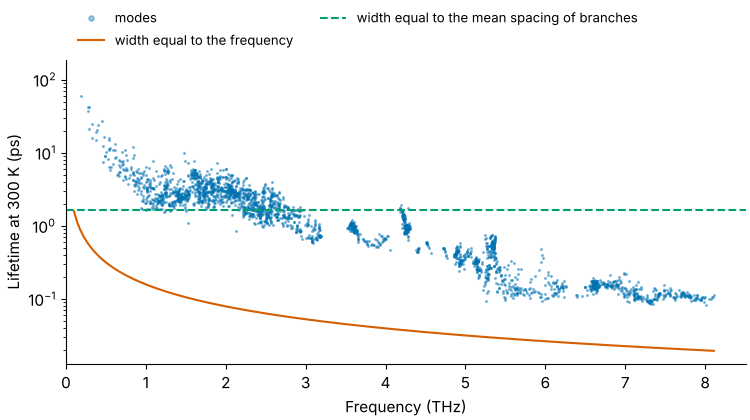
The lifetimes at 300 K of 2,500 modes of S1, picked at random from the mesh's distinct wave vectors. Modes below the dashed line overlap their neighbours, as do some above it where branches crowd. Below the solid line a mode would hardly oscillate, and none of those drawn lies there.

### The conductivity

Conductivities are in W/(m K). x, y and z are the Cartesian axes in which the conventional cell's unit vectors are a = (1.000, 0.000, 0.000), b = (0.000, 1.000, 0.000), c = (0.000, 0.000, 1.000).

| T (K) | xx | yy | zz | yz | xz | xy | Mean as particles | Mean between branches | Mean in total | Width ÷ frequency, capped at 100%, mean by heat capacity |
| --- | --- | --- | --- | --- | --- | --- | --- | --- | --- | --- |
| 50 | 2.625 | 2.625 | 2.622 | 0.000 | 0.000 | 0.000 | 2.591 | 0.033 | 2.624 | 0.6% |
| 100 | 0.987 | 0.987 | 1.092 | 0.000 | 0.000 | 0.000 | 0.945 | 0.078 | 1.022 | 1.8% |
| 150 | 0.639 | 0.639 | 0.738 | 0.000 | 0.000 | 0.000 | 0.569 | 0.103 | 0.672 | 3.2% |
| 200 | 0.497 | 0.497 | 0.587 | 0.000 | 0.000 | 0.000 | 0.410 | 0.117 | 0.527 | 4.4% |
| 300 | 0.373 | 0.373 | 0.449 | 0.000 | 0.000 | 0.000 | 0.265 | 0.134 | 0.398 | 6.9% |
| 400 | 0.318 | 0.318 | 0.385 | 0.000 | 0.000 | 0.000 | 0.197 | 0.144 | 0.340 | 9.3% |
| 500 | 0.289 | 0.289 | 0.347 | 0.000 | 0.000 | 0.000 | 0.156 | 0.152 | 0.308 | 11.8% |
| 600 | 0.271 | 0.271 | 0.323 | 0.000 | 0.000 | 0.000 | 0.130 | 0.158 | 0.288 | 14.2% |
| 750 | 0.255 | 0.255 | 0.299 | 0.000 | 0.000 | 0.000 | 0.104 | 0.166 | 0.270 | 17.8% |
| 900 | 0.246 | 0.246 | 0.284 | 0.000 | 0.000 | 0.000 | 0.086 | 0.173 | 0.259 | 21.3% |

At 300 K the principal values are 0.373, 0.373 and 0.449, and the terms between branches give 34% of the mean. From 300 to 600 K the mean goes as T to the power −0.47, where particles with a classical heat capacity would give −1. The value at 50 K hangs on few modes, and is the least sure.

With the heat capacity C, the mean conductivity gives the diffusivity κ/C, which sets how fast a change of temperature spreads, and the effusivity √(κC), which sets how much heat a surface takes up.

| T (K) | κ (W/(m K)) | C (MJ/(m³ K)) | Diffusivity (mm²/s) | Effusivity (W √s/(m² K)) |
| --- | --- | --- | --- | --- |
| 100 | 1.02 | 1.08 | 0.947 | 1050 |
| 300 | 0.398 | 1.35 | 0.295 | 730 |
| 600 | 0.288 | 1.39 | 0.208 | 630 |

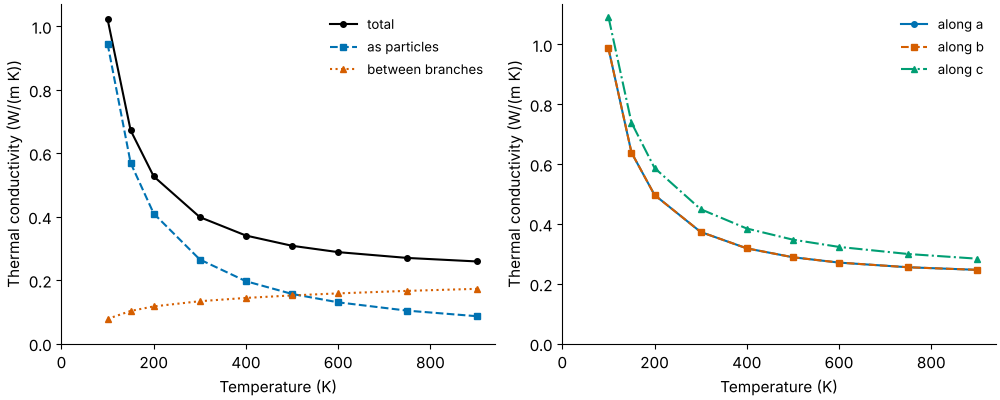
The lattice's thermal conductivity of S1, from the first run (on a mesh, with Lorentzian lines), as the mean over directions with its two parts (left), and in total along the conventional cell's axes (right).

### Which phonons carry it

| Frequency (THz) | Particle conductivity at 300 K (mW/(m K)) |
| --- | --- |
| 0.00 to 0.41 | 60.4 |
| 0.41 to 0.81 | 123.2 |
| 0.81 to 1.22 | 35.5 |
| 1.22 to 1.62 | 9.9 |
| 1.62 to 2.03 | 9.0 |
| 2.03 to 2.43 | 8.8 |
| 2.43 to 2.84 | 4.7 |
| 2.84 to 3.24 | 2.9 |
| 3.24 to 3.65 | 0.3 |
| 3.65 to 4.05 | 1.5 |
| 4.05 to 4.46 | 0.2 |
| 4.46 to 4.87 | 3.3 |
| 4.87 to 5.27 | 0.9 |
| 5.27 to 5.68 | 0.6 |
| 5.68 to 6.08 | 0.6 |
| 6.08 to 6.49 | 0.4 |
| 6.49 to 6.89 | 0.4 |
| 6.89 to 7.30 | 0.6 |
| 7.30 to 7.70 | 1.0 |
| 7.70 to 8.11 | 0.8 |

| Mean free path up to (nm) | Share of the particle conductivity |
| --- | --- |
| 0.060 | 0.2% |
| 0.12 | 1.2% |
| 0.24 | 2.4% |
| 0.48 | 5.2% |
| 0.96 | 12.9% |
| 1.9 | 19.6% |
| 3.9 | 25.2% |
| 7.7 | 37.1% |
| 15 | 54.9% |
| 31 | 73.2% |
| 62 | 85.7% |

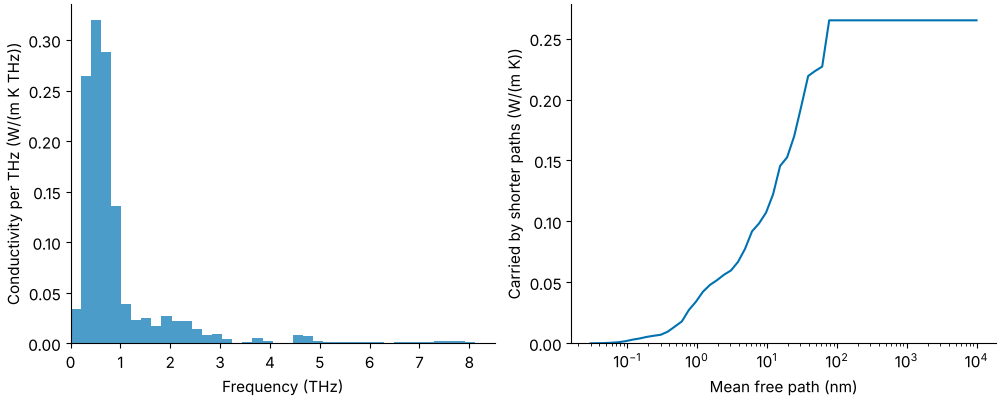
Which phonons of S1 carry the particle part of the conductivity at 300 K, by frequency (left) and accumulated over mean free path (right). Half of it comes from under 0.6 THz, and half from paths shorter than 14 nm.

Walls a distance L apart add a rate of about v/L to each mode. This is the mean conductivity with them, taking the terms between branches as unchanged, beside that of an isotopically pure crystal.

| T (K) | Large crystal | L = 10 nm | L = 30 nm | L = 100 nm | L = 1,000 nm | No isotopes |
| --- | --- | --- | --- | --- | --- | --- |
| 100 | 1.02 | 0.327 | 0.480 | 0.681 | 0.953 | 1.02 |
| 300 | 0.398 | 0.261 | 0.311 | 0.357 | 0.393 | 0.399 |
| 600 | 0.288 | 0.237 | 0.260 | 0.277 | 0.287 | 0.288 |

### Convergence

At 300 K, as means over directions in W/(m K):

| Run | Wave vectors | Range of the constants (Å) | As particles | Between branches | Total |
| --- | --- | --- | --- | --- | --- |
| Main | 245 | 6.93 | 0.265 | 0.134 | 0.398 |
| Coarser mesh | 75 | 6.93 | 0.225 | 0.137 | 0.362 |
| Coarser mesh and shorter range | 75 | 5.73 | 0.215 | 0.138 | 0.353 |

The bar below also uses the test against r²SCAN+rVV10 that was made for the thermal expansion, in which the potential's harmonic forces were 0.99 times DFT's, and its anharmonic ones 1.02 times.

The runs' differences give an error bar on the mean at 300 K. Where the finer mesh gives more, what a mesh misses is taken to go as its spacing. The particle part goes as the harmonic constants to the power 3.5, over the square of the cubic ones, and the coherence roughly as the root of the harmonic ones. Scaling each set to match DFT's forces gives the last two rows.

| Source | Arithmetic | Change (W/(m K)) |
| --- | --- | --- |
| Mesh, carried on to an endless one | (0.398 − 0.362)/(∛(245/75) − 1) | 0.074 |
| Range of the constants | 0.353 − 0.362 | −0.009 |
| The potential against DFT, in the particle part | 0.265 × (1.02²/0.99^3.5 − 1) | 0.021 |
| The potential against DFT, in the coherence | 0.134 × (1/√0.99 − 1) | 0.001 |

The root of the sum of their squares is 0.077 W/(m K).

A finite mesh misses the longest sound waves, and relaxation times treat collisions that keep the crystal momentum as if they resisted the flow. Both tend to make the value too low, and leaving out four-phonon scattering and defects makes it too high.

## The polymorph's values

At 300 K the mean is 0.40 ± 0.08 W/(m K). That bar is the mean's alone, and covers the mesh and the range of the third-order constants, and the potential's difference from DFT. It doesn't cover the harmonic supercell's size, four-phonon scattering, the shift of frequencies with temperature or defects, which may matter more.

At 300 K S1 conducts 0.373, 0.373 and 0.449 W/(m K) along its conventional axes a, b and c. Half of its particle part comes from mean free paths under 14 nm, and grains of 30 nm would bring the mean down to 0.311 W/(m K).

In S1 50% of the rms force at 600 K isn't harmonic, so its values at that temperature and above are rough. For Li in S1 54% of the rms force isn't harmonic at 300 K, so that element's motion is rough from there. No separate long-range electric term is added to the phonons, so the splitting of longitudinal from transverse optical modes is missing at Γ and rough near it. The values are for a perfect crystal, and assume that the phase survives at each temperature.




Further known sources of error: the mesh of k-points or wave vectors.